# The vibrations of CeV3SbF20

The nominal charges in CeV3SbF20 are Ce +3, V +4, Sb +5 and F -1. These are the harmonic vibrations of its low states, in a learned interatomic potential.

## S1, at 0.0 meV/atom

Harmonic phonons, in a supercell of 75 atoms: the mean frequency is 9.42 THz and the highest 25.08 THz.
This small supercell only interpolates most wave vectors, so imaginary modes in it are weak evidence of instability. They came out at q = (0, 0.5, 0), 1.80i THz; q = (0, 0.5, 0.5), 1.68i THz; q = (0.5, 0, 0), 1.51i THz; q = (0.5, 0.5, 0), 1.37i THz.
On the mesh, 1.3% of the modes came out below 0.3i THz. Imaginary modes count as real in what follows.
The zero-point energy is 58.6 meV/atom. The vibrational free energy is 20.9 meV/atom at 300 K and -219.8 at 900 K, with entropies of 2.94 and 5.93 k per atom.

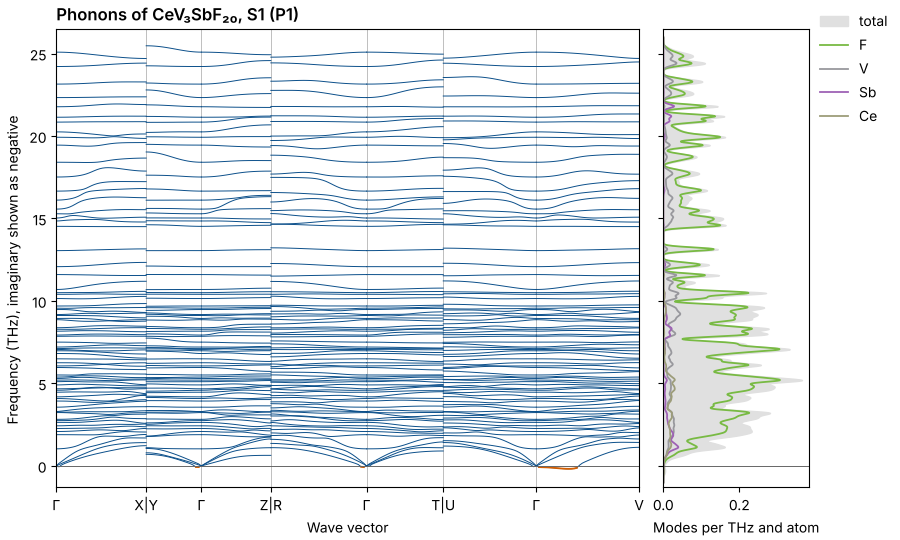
The phonon dispersion of S1, the lowest state, and its density of states by element, from finite displacements in a supercell of 800 atoms in the learned potential, with no splitting of longitudinal and transverse optical modes at Γ. A branch dips to 0.18i THz, but only where it is interpolated: at the wave vectors that the supercell holds, none is imaginary. The search's smaller supercell had given 1.80i THz at q = (0, 0.5, 0), which this one doesn't bear out. The top tenth of the frequency range, which ends near 25.5 THz, is 70% F and 29% V by kinetic energy, and the lowest 15% of the modes are 67% F.

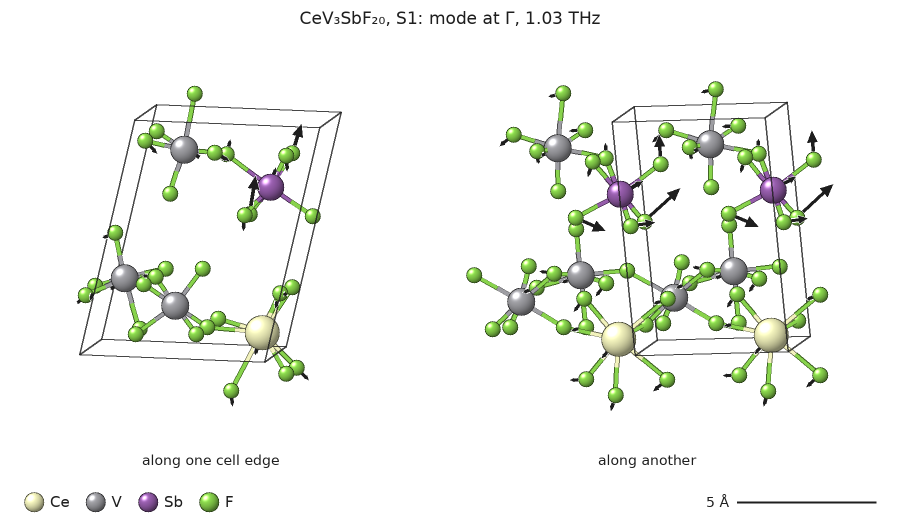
The lowest optical mode at Γ, in S1: 1.03 THz (34 cm⁻¹). By kinetic energy it is 68% F and 19% Sb. The arrows give the atoms' displacements, much enlarged and seen along two edges of the cell. Those under 15% of the largest are left out.

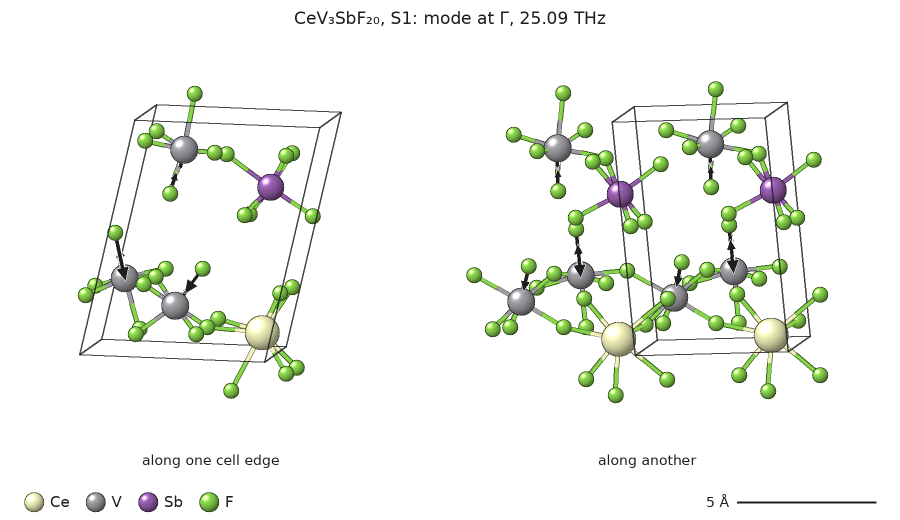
The highest mode at Γ, in S1: 25.09 THz (837 cm⁻¹). By kinetic energy it is 66% F and 33% V. The arrows give the atoms' displacements, much enlarged and seen along two edges of the cell. Those under 15% of the largest are left out.

## S2, at +2.2 meV/atom

Harmonic phonons, in a supercell of 100 atoms: the mean frequency is 9.37 THz and the highest 25.38 THz.
This small supercell only interpolates most wave vectors, so imaginary modes in it are weak evidence of instability. They came out at q = (0, 0.5, 0.5), 1.81i THz (its cell is too large to follow); q = (0, 0.5, 0), 1.59i THz (its cell is too large to follow); q = (0.5, 0, 0), 1.22i THz (its cell is too large to follow); q = (0.5, 0, 0.5), 1.08i THz (its cell is too large to follow).
On the mesh, 1.4% of the modes came out below 0.3i THz. Imaginary modes count as real in what follows.
The zero-point energy is 58.3 meV/atom. The vibrational free energy is 19.2 meV/atom at 300 K and -225.0 at 900 K, with entropies of 3.00 and 5.99 k per atom.

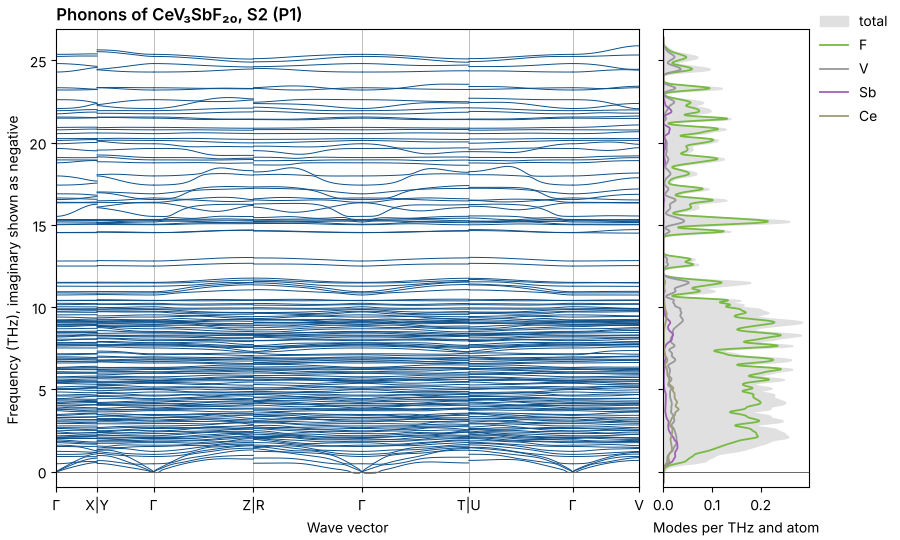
The phonon dispersion of S2, at +2.2 meV/atom, and its density of states by element, from finite displacements in a supercell of 800 atoms in the learned potential, with no splitting of longitudinal and transverse optical modes at Γ. No branch is imaginary by more than 0.1i THz. The search's smaller supercell had given 1.81i THz at q = (0, 0.5, 0.5), which this one doesn't bear out. The top tenth of the frequency range, which ends near 25.9 THz, is 67% F and 32% V by kinetic energy, and the lowest 15% of the modes are 69% F.

## S5, at +3.5 meV/atom

Harmonic phonons, in a supercell of 100 atoms: the mean frequency is 9.50 THz and the highest 25.83 THz.
This small supercell only interpolates most wave vectors, so imaginary modes in it are weak evidence of instability. They came out at q = (0.5, 0, 0), 1.05i THz (its cell is too large to follow); q = (0.5, 0, 0.5), 0.87i THz (its cell is too large to follow); q = (0, 0.5, 0.5), 0.79i THz (its cell is too large to follow); q = (0, 0.5, 0), 0.71i THz (its cell is too large to follow).
On the mesh, 0.9% of the modes came out below 0.3i THz. Imaginary modes count as real in what follows.
The zero-point energy is 59.0 meV/atom. The vibrational free energy is 21.0 meV/atom at 300 K and -220.2 at 900 K, with entropies of 2.95 and 5.93 k per atom.

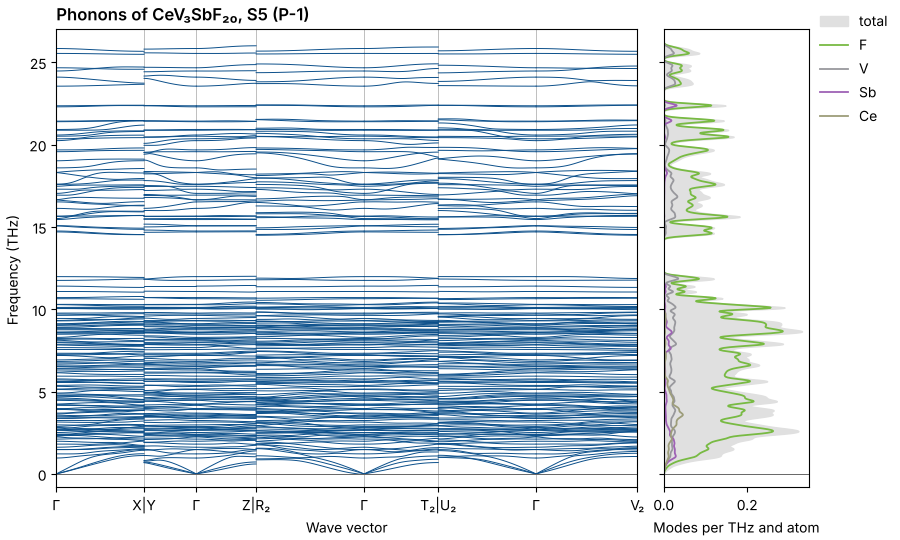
The phonon dispersion of S5, at +3.5 meV/atom, and its density of states by element, from finite displacements in a supercell of 800 atoms in the learned potential, with no splitting of longitudinal and transverse optical modes at Γ. No branch is imaginary. The search's smaller supercell had given 1.05i THz at q = (0.5, 0, 0), which this one doesn't bear out. The top tenth of the frequency range, which ends near 26.0 THz, is 66% F and 34% V by kinetic energy, and the lowest 15% of the modes are 71% F.
